# The electronic properties of each polymorph of CsAl3HgH12

The nominal charges in CsAl3HgH12 are Cs +1, Al +3, Hg +2 and H -1. A search with a learned interatomic potential found its low states, of which a few were chosen to stand for the rest. The states were relaxed in DFT (VASP 6.6.1, r²SCAN+rVV10, PAW, a cutoff of 600 eV, no spin-orbit coupling and no U), keeping their symmetry. They were picked by the potential's energies, as the lowest states of the close polymorphs and of some unlike ones, with samples of the orderings, so some low states are left out. The relaxations used a coarser k-mesh than the final energies and bands. A structure is given by its space group, its conventional cell in Å and degrees, and one atom of each site, with its Wyckoff position and fractional coordinates. Wave vectors and meshes refer to the primitive cell that was calculated, which isn't always the one printed. An atom's neighbours are those within 1.2 times the distance of its nearest, with each distance scaled by the two atoms' covalent radii, and any within the sum of those radii.

The states, with their space group (at a looser tolerance than in the listed structures), their energy in meV per atom above the lowest in DFT and in the learned potential, their volume in Å³/atom, and their r²SCAN+rVV10 gap in eV:
F1-1 (one ordering of polymorph F1), P1: 0.0, 0.0, 12.38, 3.05 (4.35 in the hybrid)
F2-1 (one ordering of polymorph F2), P1: +2.1, +1.6, 12.35, 3.40 (4.81 in the hybrid)
F1-2 (an ordering of polymorph F1), P1: +2.5, +2.0, 12.39, 3.39 (4.81 in the hybrid)
F1-4 (an ordering of polymorph F1), P1: +4.3, +4.1, 12.44, 2.91 (4.00 in the hybrid)
F2-4 (an ordering of polymorph F2), Cm: +6.3, +5.4, 12.55, 3.44 (4.89 in the hybrid)
S35 (an ordered state), P1: +6.7, +6.6, 12.58, 3.03 (4.31 in the hybrid)
F3-3 (an ordering of polymorph F3), Pm: +6.7, +6.6, 12.51, 3.35 (4.81 in the hybrid)
S19 (an ordered state), P1: +6.9, +5.8, 12.44, 3.41 (4.85 in the hybrid)
S21 (an ordered state), Cm: +7.2, +5.9, 12.70, 2.52 (3.57 in the hybrid)
S30 (an ordered state), P1: +7.3, +6.1, 12.50, 3.33 (4.78 in the hybrid)
S17 (an ordered state), P1: +7.5, +5.7, 12.68, 3.13 (4.50 in the hybrid)
F3-4 (an ordering of polymorph F3), P1: +7.7, +8.3, 12.56, 3.41 (4.81 in the hybrid)
F3-1 (one ordering of polymorph F3), P1: +9.5, +5.7, 12.98, 3.52 (4.91 in the hybrid)
F2-5 (an ordering of polymorph F2), P1: +10.3, +10.7, 12.24, 3.47 (4.89 in the hybrid)
F1-SQS (a special quasirandom structure of polymorph F1), Pm: +10.9, +10.7, 12.43, 3.33 (4.53 in the hybrid)
S132 (an ordered state), Cm: +16.3, +17.9, 12.44, 2.88 (4.36 in the hybrid)
S109 (an ordered state), P1: +16.6, +12.6, 13.45, 3.38 (4.72 in the hybrid)
S144 (an ordered state), P1: +23.9, +18.7, 13.98, 3.60 (5.25 in the hybrid)
S230 (an ordered state), P1: +29.6, +22.0, 13.76, 2.35 (3.36 in the hybrid)
S962 (an ordered state), P1: +51.1, +36.9, 15.43, 3.80 (5.17 in the hybrid)
S1192 (an ordered state), P1: +52.0, +39.2, 14.96, 3.75 (5.11 in the hybrid)
S976 (an ordered state of polymorph S992), P1: +53.0, +37.1, 15.81, 4.01 (5.39 in the hybrid)
S992 (an ordered state), P1: +53.1, +37.3, 15.75, 4.01 (5.38 in the hybrid)
S1352 (an ordered state), P1: +54.0, +40.5, 15.47, 4.17 (5.55 in the hybrid)
S1182 (an ordered state), P1: +54.7, +39.1, 16.18, 4.29 (5.71 in the hybrid)
The hybrid's share of exact exchange is 1/ε∞. For S17, S132, S144, S230, F1-2, F1-4, S1352, S1182, S109, S1192, S976, S992, S962, F3-1, F3-4, F3-3, F2-1, F2-4, F2-5, S19, S21, S30 and S35 it was taken from another low structure's ε∞. Any other ordering takes its framework's.

The polymorphs in DFT, with the static energy of the lowest state calculated for each, in meV per atom above the lowest of all and then against the competing mixture:
F1: 0.0, +25.6
F2: +2.1, +27.8
S35: +6.7, +32.3
F3: +6.7, +32.4
S19: +6.9, +32.5
S21: +7.2, +32.9
S30: +7.3, +33.0
S17: +7.5, +33.2
S132: +16.3, +42.0
S109: +16.6, +42.2
S144: +23.9, +49.5
S230: +29.6, +55.3
S962: +51.1, +76.8
S1192: +52.0, +77.7
S992: +53.0, +78.7
S1352: +54.0, +79.6
S1182: +54.7, +80.3
In static DFT CsAl3HgH12 lies 25.6 meV/atom above Hg, AlH3, CsAlH4 and H2, which are DFT's lowest mixture of the solids that the potential put in a mixture at any temperature. With the potential's free energies shifted by DFT, the lowest polymorph with DFT and its free energy above the products in meV per atom are F1 at +41.4 at 100 K, F1 at +99.6 at 300 K, F1 at +151.5 at 450 K, F1 at +206.6 at 600 K and S1352 at +324.1 at 900 K. On that basis, at 100 K CsAl3HgH12 is unstable, and would split into Al, CsAlH4, Hg and H2 gas; at 300 K it is unstable, and would split into Al, CsAlH4, CsHg11 and H2 gas; at 450 K it is unstable, and would split into Al, Cs2Hg7, CsAlH4 and H2 gas; at 600 K it is unstable, and would split into Al, CsAlH4, CsHg2 and H2 gas; at 900 K it is unstable, and would split into Al, CsHg and H2 gas. The gases considered don't include Cs vapour, so the hot values may put the products too high, and the crystal too stable.

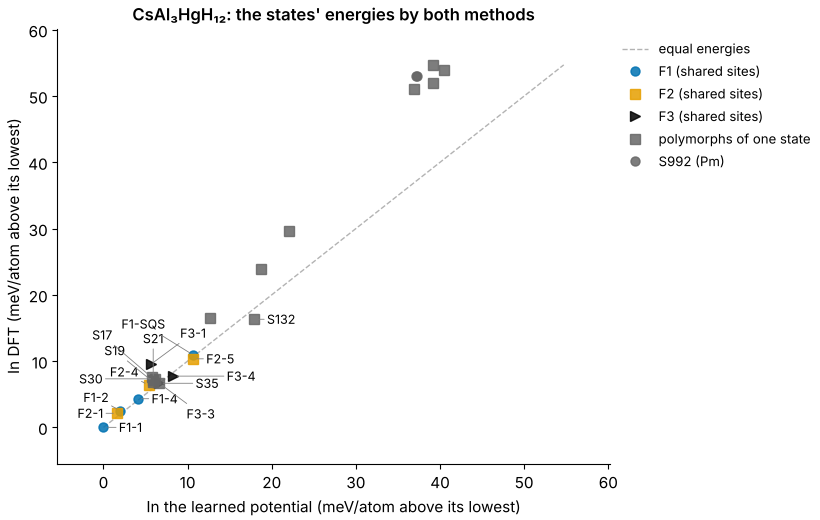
The static energies of the 25 states relaxed in r²SCAN+rVV10 against the learned potential's, by polymorph. Both put F1-1 lowest. After a common shift the two differ by 6.0 meV/atom, as a root mean square.

## Each polymorph's properties

Each polymorph has its own properties, averaged over its own orderings and no others. An ordering's share is the potential's, for all the orderings that it stands for, times the Boltzmann factor of what DFT changes in the energy of its cell. Where one ordering's DFT energy is rough, its polymorph keeps the potential's shares, and DFT moves no weight. An error of 1 meV per atom in a large cell is several kT, so DFT's shares can fall on one ordering by chance, and the average under the potential's own shares follows in brackets. The spread is that over the orderings. The polymorphs' properties are for static structures, with no thermal expansion and no shift of the gap by vibrations.

Polymorph F1 at 100 K: F1-1 100%. That is 1.0 effective orderings, and DFT moved under 0.05% of the weight.
volume: 12.38 Å³/atom, spread 0.00 (12.38)
r²SCAN+rVV10 gap: 3.046 eV, spread 0.003 (3.046)
r²SCAN+rVV10 direct gap: 3.145 eV, spread 0.003 (3.146)
gap in the hybrid: 4.352 eV, spread 0.003 (4.353)
mean inverse hole mass: 1.04 per electron mass, spread 0.00 (1.04)
mean inverse electron mass: 0.59 per electron mass, spread 0.00 (0.59)
framework's ε∞: 3.83

Polymorph F1 at 200 K: F1-1 99%. That is 1.0 effective orderings, and DFT moved 1.2% of the weight.
volume: 12.38 Å³/atom, spread 0.00 (12.38)
r²SCAN+rVV10 gap: 3.049 eV, spread 0.029 (3.053)
r²SCAN+rVV10 direct gap: 3.148 eV, spread 0.038 (3.154)
gap in the hybrid: 4.356 eV, spread 0.040 (4.361)
mean inverse hole mass: 1.04 per electron mass, spread 0.01 (1.04)
mean inverse electron mass: 0.59 per electron mass, spread 0.01 (0.59)
framework's ε∞: 3.83

Polymorph F1 at 300 K: F1-1 96%, F1-2 3.6%. That is 1.1 effective orderings, and DFT moved 3.2% of the weight.
volume: 12.38 Å³/atom, spread 0.01 (12.38)
r²SCAN+rVV10 gap: 3.058 eV, spread 0.065 (3.068)
r²SCAN+rVV10 direct gap: 3.160 eV, spread 0.085 (3.173)
gap in the hybrid: 4.367 eV, spread 0.091 (4.380)
mean inverse hole mass: 1.04 per electron mass, spread 0.02 (1.03)
mean inverse electron mass: 0.59 per electron mass, spread 0.03 (0.59)
framework's ε∞: 3.83

Polymorph F1 at 450 K: F1-1 86%, F1-2 10%, F1-4 4.0%. That is 1.3 effective orderings, and DFT moved 5.0% of the weight.
volume: 12.38 Å³/atom, spread 0.01 (12.38)
r²SCAN+rVV10 gap: 3.075 eV, spread 0.107 (3.088)
r²SCAN+rVV10 direct gap: 3.181 eV, spread 0.139 (3.199)
gap in the hybrid: 4.383 eV, spread 0.157 (4.400)
mean inverse hole mass: 1.03 per electron mass, spread 0.04 (1.03)
mean inverse electron mass: 0.60 per electron mass, spread 0.07 (0.59)
framework's ε∞: 3.83, over 86% of the weight

Polymorph F1 at 600 K: F1-1 76%, F1-2 15%, F1-4 9.1%. That is 1.6 effective orderings, and DFT moved 5.2% of the weight.
volume: 12.38 Å³/atom, spread 0.02 (12.39)
r²SCAN+rVV10 gap: 3.085 eV, spread 0.133 (3.098)
r²SCAN+rVV10 direct gap: 3.195 eV, spread 0.174 (3.212)
gap in the hybrid: 4.388 eV, spread 0.203 (4.404)
mean inverse hole mass: 1.03 per electron mass, spread 0.05 (1.02)
mean inverse electron mass: 0.61 per electron mass, spread 0.11 (0.61)
framework's ε∞: 3.83, over 76% of the weight

Polymorph F1 at 750 K: F1-1 67%, F1-2 18%, F1-4 14%. That is 2.0 effective orderings, and DFT moved 4.7% of the weight.
volume: 12.39 Å³/atom, spread 0.02 (12.39)
r²SCAN+rVV10 gap: 3.090 eV, spread 0.149 (3.101)
r²SCAN+rVV10 direct gap: 3.200 eV, spread 0.196 (3.215)
gap in the hybrid: 4.385 eV, spread 0.235 (4.399)
mean inverse hole mass: 1.02 per electron mass, spread 0.05 (1.02)
mean inverse electron mass: 0.62 per electron mass, spread 0.13 (0.62)
framework's ε∞: 3.83, over 67% of the weight

Polymorph F1 at 900 K: F1-1 60%, F1-2 20%, F1-4 19%. That is 2.2 effective orderings, and DFT moved 4.0% of the weight.
volume: 12.39 Å³/atom, spread 0.02 (12.39)
r²SCAN+rVV10 gap: 3.091 eV, spread 0.160 (3.100)
r²SCAN+rVV10 direct gap: 3.200 eV, spread 0.210 (3.213)
gap in the hybrid: 4.378 eV, spread 0.257 (4.389)
mean inverse hole mass: 1.02 per electron mass, spread 0.06 (1.02)
mean inverse electron mass: 0.63 per electron mass, spread 0.14 (0.63)
framework's ε∞: 3.83, over 60% of the weight

Polymorph F1 at 1050 K: F1-1 55%, F1-4 24%, F1-2 22%. That is 2.5 effective orderings, and DFT moved 3.5% of the weight.
volume: 12.39 Å³/atom, spread 0.03 (12.40)
r²SCAN+rVV10 gap: 3.089 eV, spread 0.167 (3.098)
r²SCAN+rVV10 direct gap: 3.198 eV, spread 0.220 (3.209)
gap in the hybrid: 4.369 eV, spread 0.273 (4.378)
mean inverse hole mass: 1.02 per electron mass, spread 0.06 (1.02)
mean inverse electron mass: 0.65 per electron mass, spread 0.16 (0.65)
framework's ε∞: 3.83, over 55% of the weight

Polymorph F1 at 1200 K: F1-1 51%, F1-4 27%, F1-2 22%. That is 2.6 effective orderings, and DFT moved 3.0% of the weight.
volume: 12.40 Å³/atom, spread 0.03 (12.40)
r²SCAN+rVV10 gap: 3.087 eV, spread 0.172 (3.094)
r²SCAN+rVV10 direct gap: 3.195 eV, spread 0.227 (3.204)
gap in the hybrid: 4.359 eV, spread 0.284 (4.367)
mean inverse hole mass: 1.02 per electron mass, spread 0.06 (1.02)
mean inverse electron mass: 0.66 per electron mass, spread 0.16 (0.66)
framework's ε∞: 3.83, over 51% of the weight

Polymorph F1 at 1500 K: F1-1 44%, F1-4 33%, F1-2 23%. That is 2.8 effective orderings, and DFT moved 2.3% of the weight.
volume: 12.40 Å³/atom, spread 0.03 (12.40)
r²SCAN+rVV10 gap: 3.081 eV, spread 0.179 (3.087)
r²SCAN+rVV10 direct gap: 3.186 eV, spread 0.235 (3.193)
gap in the hybrid: 4.341 eV, spread 0.299 (4.347)
mean inverse hole mass: 1.02 per electron mass, spread 0.06 (1.02)
mean inverse electron mass: 0.68 per electron mass, spread 0.17 (0.68)
framework's ε∞: 3.83, over 44% of the weight

Polymorph F1 at 1800 K: F1-1 39%, F1-4 38%, F1-2 23%. That is 2.9 effective orderings, and DFT moved 1.8% of the weight.
volume: 12.40 Å³/atom, spread 0.03 (12.40)
r²SCAN+rVV10 gap: 3.075 eV, spread 0.182 (3.079)
r²SCAN+rVV10 direct gap: 3.178 eV, spread 0.240 (3.184)
gap in the hybrid: 4.325 eV, spread 0.307 (4.330)
mean inverse hole mass: 1.02 per electron mass, spread 0.06 (1.02)
mean inverse electron mass: 0.69 per electron mass, spread 0.18 (0.69)
framework's ε∞: 3.83, over 39% of the weight

Polymorph F2 at 100 K: F2-1 100%. That is 1.0 effective orderings, and the weights are the potential's.
volume: 12.35 Å³/atom, spread 0.00 (12.35)
r²SCAN+rVV10 gap: 3.399 eV, spread 0.000 (3.399)
r²SCAN+rVV10 direct gap: 3.586 eV
gap in the hybrid: 4.808 eV, spread 0.000 (4.808)
mean inverse hole mass: 0.82 per electron mass, spread 0.00 (0.82)
mean inverse electron mass: 1.33 per electron mass, spread 0.00 (1.33)

Polymorph F2 at 200 K: F2-1 100%. That is 1.0 effective orderings, and DFT moved 0.5% of the weight.
volume: 12.35 Å³/atom, spread 0.01 (12.35)
r²SCAN+rVV10 gap: 3.399 eV, spread 0.002 (3.399)
r²SCAN+rVV10 direct gap: 3.586 eV, spread 0.000 (3.586)
gap in the hybrid: 4.808 eV, spread 0.004 (4.809)
mean inverse hole mass: 0.82 per electron mass, spread 0.01 (0.81)
mean inverse electron mass: 1.33 per electron mass, spread 0.03 (1.33)

Polymorph F2 at 300 K: F2-1 97%, F2-4 2.6%. That is 1.1 effective orderings, and DFT moved 2.4% of the weight.
volume: 12.36 Å³/atom, spread 0.03 (12.36)
r²SCAN+rVV10 gap: 3.400 eV, spread 0.006 (3.401)
r²SCAN+rVV10 direct gap: 3.586 eV, spread 0.000 (3.586)
gap in the hybrid: 4.810 eV, spread 0.013 (4.812)
mean inverse hole mass: 0.81 per electron mass, spread 0.02 (0.81)
mean inverse electron mass: 1.32 per electron mass, spread 0.10 (1.30)

Polymorph F2 at 450 K: F2-1 89%, F2-4 11%. That is 1.2 effective orderings, and DFT moved 5.3% of the weight.
volume: 12.37 Å³/atom, spread 0.06 (12.38)
r²SCAN+rVV10 gap: 3.404 eV, spread 0.013 (3.406)
r²SCAN+rVV10 direct gap: 3.585 eV, spread 0.001 (3.585)
gap in the hybrid: 4.817 eV, spread 0.026 (4.822)
mean inverse hole mass: 0.80 per electron mass, spread 0.05 (0.79)
mean inverse electron mass: 1.26 per electron mass, spread 0.19 (1.23)

Polymorph F2 at 600 K: F2-1 78%, F2-4 21%. That is 1.5 effective orderings, and DFT moved 6.3% of the weight.
volume: 12.39 Å³/atom, spread 0.08 (12.41)
r²SCAN+rVV10 gap: 3.408 eV, spread 0.017 (3.410)
r²SCAN+rVV10 direct gap: 3.585 eV, spread 0.002 (3.585)
gap in the hybrid: 4.826 eV, spread 0.034 (4.831)
mean inverse hole mass: 0.78 per electron mass, spread 0.06 (0.77)
mean inverse electron mass: 1.20 per electron mass, spread 0.25 (1.16)

Polymorph F2 at 750 K: F2-1 68%, F2-4 30%, F2-5 1.7%. That is 1.8 effective orderings, and DFT moved 6.1% of the weight.
volume: 12.41 Å³/atom, spread 0.09 (12.42)
r²SCAN+rVV10 gap: 3.412 eV, spread 0.020 (3.414)
r²SCAN+rVV10 direct gap: 3.585 eV, spread 0.004 (3.585)
gap in the hybrid: 4.834 eV, spread 0.038 (4.838)
mean inverse hole mass: 0.77 per electron mass, spread 0.07 (0.76)
mean inverse electron mass: 1.14 per electron mass, spread 0.28 (1.11)

Polymorph F2 at 900 K: F2-1 60%, F2-4 37%, F2-5 3.2%. That is 2.0 effective orderings, and DFT moved 5.7% of the weight.
volume: 12.42 Å³/atom, spread 0.10 (12.43)
r²SCAN+rVV10 gap: 3.416 eV, spread 0.022 (3.417)
r²SCAN+rVV10 direct gap: 3.584 eV, spread 0.005 (3.584)
gap in the hybrid: 4.841 eV, spread 0.040 (4.844)
mean inverse hole mass: 0.76 per electron mass, spread 0.08 (0.75)
mean inverse electron mass: 1.10 per electron mass, spread 0.29 (1.07)

Polymorph F2 at 1050 K: F2-1 54%, F2-4 41%, F2-5 4.8%. That is 2.2 effective orderings, and DFT moved 5.2% of the weight.
volume: 12.43 Å³/atom, spread 0.10 (12.44)
r²SCAN+rVV10 gap: 3.419 eV, spread 0.023 (3.420)
r²SCAN+rVV10 direct gap: 3.584 eV, spread 0.006 (3.584)
gap in the hybrid: 4.846 eV, spread 0.041 (4.849)
mean inverse hole mass: 0.75 per electron mass, spread 0.08 (0.74)
mean inverse electron mass: 1.06 per electron mass, spread 0.30 (1.03)

Polymorph F2 at 1200 K: F2-1 49%, F2-4 44%, F2-5 6.4%. That is 2.3 effective orderings, and DFT moved 4.8% of the weight.
volume: 12.43 Å³/atom, spread 0.11 (12.44)
r²SCAN+rVV10 gap: 3.422 eV, spread 0.024 (3.422)
r²SCAN+rVV10 direct gap: 3.583 eV, spread 0.007 (3.583)
gap in the hybrid: 4.850 eV, spread 0.041 (4.852)
mean inverse hole mass: 0.75 per electron mass, spread 0.08 (0.74)
mean inverse electron mass: 1.03 per electron mass, spread 0.30 (1.01)

Polymorph F2 at 1500 K: F2-4 48%, F2-1 42%, F2-5 10%. That is 2.4 effective orderings, and DFT moved 4.2% of the weight.
volume: 12.44 Å³/atom, spread 0.11 (12.45)
r²SCAN+rVV10 gap: 3.425 eV, spread 0.025 (3.425)
r²SCAN+rVV10 direct gap: 3.582 eV, spread 0.008 (3.583)
gap in the hybrid: 4.856 eV, spread 0.041 (4.857)
mean inverse hole mass: 0.74 per electron mass, spread 0.08 (0.74)
mean inverse electron mass: 0.99 per electron mass, spread 0.29 (0.98)

Polymorph F2 at 1800 K: F2-4 50%, F2-1 37%, F2-5 12%. That is 2.5 effective orderings, and DFT moved 3.8% of the weight.
volume: 12.44 Å³/atom, spread 0.12 (12.45)
r²SCAN+rVV10 gap: 3.428 eV, spread 0.025 (3.428)
r²SCAN+rVV10 direct gap: 3.581 eV, spread 0.009 (3.582)
gap in the hybrid: 4.859 eV, spread 0.040 (4.861)
mean inverse hole mass: 0.74 per electron mass, spread 0.08 (0.74)
mean inverse electron mass: 0.97 per electron mass, spread 0.29 (0.96)

Polymorph S35, which is taken as one ordered structure:
volume: 12.58 Å³/atom
r²SCAN+rVV10 gap: 3.025 eV
r²SCAN+rVV10 direct gap: 3.308 eV
gap in the hybrid: 4.315 eV
mean inverse hole mass: 0.81 per electron mass
mean inverse electron mass: 0.89 per electron mass

Polymorph F3 at 100 K: F3-3 98%, F3-4 1.8%. That is 1.0 effective orderings, and DFT moved 95% of the weight.
volume: 12.51 Å³/atom, spread 0.01 (12.95)
r²SCAN+rVV10 gap: 3.355 eV, spread 0.008 (3.515)
r²SCAN+rVV10 direct gap: 3.639 eV, spread 0.015 (3.628)
gap in the hybrid: 4.813 eV, spread 0.001 (4.905)
mean inverse hole mass: 1.02 per electron mass, spread 0.05 (0.90)
mean inverse electron mass: 0.74 per electron mass, spread 0.02 (0.75)

Polymorph F3 at 200 K: F3-3 88%, F3-4 12%. That is 1.3 effective orderings, and DFT moved 74% of the weight.
volume: 12.52 Å³/atom, spread 0.02 (12.86)
r²SCAN+rVV10 gap: 3.361 eV, spread 0.020 (3.481)
r²SCAN+rVV10 direct gap: 3.627 eV, spread 0.036 (3.630)
gap in the hybrid: 4.813 eV, spread 0.004 (4.885)
mean inverse hole mass: 0.98 per electron mass, spread 0.13 (0.92)
mean inverse electron mass: 0.72 per electron mass, spread 0.06 (0.75)

Polymorph F3 at 300 K: F3-3 78%, F3-4 21%. That is 1.5 effective orderings, and DFT moved 59% of the weight.
volume: 12.53 Å³/atom, spread 0.05 (12.79)
r²SCAN+rVV10 gap: 3.368 eV, spread 0.028 (3.458)
r²SCAN+rVV10 direct gap: 3.617 eV, spread 0.045 (3.628)
gap in the hybrid: 4.813 eV, spread 0.010 (4.871)
mean inverse hole mass: 0.94 per electron mass, spread 0.16 (0.93)
mean inverse electron mass: 0.71 per electron mass, spread 0.08 (0.74)

Polymorph F3 at 450 K: F3-3 69%, F3-4 28%, F3-1 2.9%. That is 1.8 effective orderings, and DFT moved 45% of the weight.
volume: 12.54 Å³/atom, spread 0.08 (12.74)
r²SCAN+rVV10 gap: 3.376 eV, spread 0.036 (3.441)
r²SCAN+rVV10 direct gap: 3.608 eV, spread 0.050 (3.623)
gap in the hybrid: 4.815 eV, spread 0.017 (4.859)
mean inverse hole mass: 0.91 per electron mass, spread 0.18 (0.92)
mean inverse electron mass: 0.69 per electron mass, spread 0.08 (0.73)

Polymorph F3 at 600 K: F3-3 63%, F3-4 32%, F3-1 4.9%. That is 2.0 effective orderings, and DFT moved 36% of the weight.
volume: 12.55 Å³/atom, spread 0.10 (12.71)
r²SCAN+rVV10 gap: 3.381 eV, spread 0.042 (3.432)
r²SCAN+rVV10 direct gap: 3.604 eV, spread 0.052 (3.619)
gap in the hybrid: 4.817 eV, spread 0.021 (4.852)
mean inverse hole mass: 0.89 per electron mass, spread 0.19 (0.91)
mean inverse electron mass: 0.69 per electron mass, spread 0.09 (0.72)

Polymorph F3 at 750 K: F3-3 59%, F3-4 34%, F3-1 6.7%. That is 2.1 effective orderings, and DFT moved 30% of the weight.
volume: 12.56 Å³/atom, spread 0.11 (12.69)
r²SCAN+rVV10 gap: 3.386 eV, spread 0.046 (3.427)
r²SCAN+rVV10 direct gap: 3.601 eV, spread 0.053 (3.615)
gap in the hybrid: 4.818 eV, spread 0.025 (4.848)
mean inverse hole mass: 0.88 per electron mass, spread 0.19 (0.90)
mean inverse electron mass: 0.68 per electron mass, spread 0.09 (0.71)

Polymorph F3 at 900 K: F3-3 56%, F3-4 36%, F3-1 8.2%. That is 2.2 effective orderings, and DFT moved 25% of the weight.
volume: 12.57 Å³/atom, spread 0.12 (12.68)
r²SCAN+rVV10 gap: 3.389 eV, spread 0.049 (3.424)
r²SCAN+rVV10 direct gap: 3.599 eV, spread 0.053 (3.612)
gap in the hybrid: 4.820 eV, spread 0.027 (4.845)
mean inverse hole mass: 0.87 per electron mass, spread 0.19 (0.89)
mean inverse electron mass: 0.68 per electron mass, spread 0.09 (0.71)

Polymorph F3 at 1050 K: F3-3 54%, F3-4 37%, F3-1 9.4%. That is 2.3 effective orderings, and DFT moved 22% of the weight.
volume: 12.57 Å³/atom, spread 0.13 (12.67)
r²SCAN+rVV10 gap: 3.392 eV, spread 0.051 (3.421)
r²SCAN+rVV10 direct gap: 3.598 eV, spread 0.053 (3.610)
gap in the hybrid: 4.821 eV, spread 0.029 (4.843)
mean inverse hole mass: 0.86 per electron mass, spread 0.19 (0.89)
mean inverse electron mass: 0.68 per electron mass, spread 0.09 (0.70)

Polymorph F3 at 1200 K: F3-3 52%, F3-4 37%, F3-1 10%. That is 2.4 effective orderings, and DFT moved 20% of the weight.
volume: 12.58 Å³/atom, spread 0.14 (12.66)
r²SCAN+rVV10 gap: 3.393 eV, spread 0.052 (3.420)
r²SCAN+rVV10 direct gap: 3.597 eV, spread 0.053 (3.608)
gap in the hybrid: 4.822 eV, spread 0.030 (4.841)
mean inverse hole mass: 0.86 per electron mass, spread 0.19 (0.88)
mean inverse electron mass: 0.68 per electron mass, spread 0.09 (0.70)

Polymorph F3 at 1500 K: F3-3 50%, F3-4 38%, F3-1 12%. That is 2.4 effective orderings, and DFT moved 16% of the weight.
volume: 12.59 Å³/atom, spread 0.15 (12.66)
r²SCAN+rVV10 gap: 3.397 eV, spread 0.054 (3.418)
r²SCAN+rVV10 direct gap: 3.596 eV, spread 0.053 (3.605)
gap in the hybrid: 4.823 eV, spread 0.032 (4.839)
mean inverse hole mass: 0.85 per electron mass, spread 0.19 (0.87)
mean inverse electron mass: 0.67 per electron mass, spread 0.09 (0.69)

Polymorph F3 at 1800 K: F3-3 48%, F3-4 39%, F3-1 13%. That is 2.5 effective orderings, and DFT moved 14% of the weight.
volume: 12.59 Å³/atom, spread 0.15 (12.65)
r²SCAN+rVV10 gap: 3.399 eV, spread 0.056 (3.417)
r²SCAN+rVV10 direct gap: 3.595 eV, spread 0.053 (3.603)
gap in the hybrid: 4.824 eV, spread 0.033 (4.838)
mean inverse hole mass: 0.85 per electron mass, spread 0.19 (0.87)
mean inverse electron mass: 0.67 per electron mass, spread 0.09 (0.69)

Polymorph S19, which is taken as one ordered structure:
volume: 12.44 Å³/atom
r²SCAN+rVV10 gap: 3.412 eV
r²SCAN+rVV10 direct gap: 3.461 eV
gap in the hybrid: 4.848 eV
mean inverse hole mass: 0.95 per electron mass
mean inverse electron mass: 0.59 per electron mass

Polymorph S21, which is taken as one ordered structure:
volume: 12.70 Å³/atom
r²SCAN+rVV10 gap: 2.517 eV
r²SCAN+rVV10 direct gap: 2.556 eV
gap in the hybrid: 3.572 eV
mean inverse hole mass: 1.30 per electron mass
mean inverse electron mass: 1.12 per electron mass

Polymorph S30, which is taken as one ordered structure:
volume: 12.50 Å³/atom
r²SCAN+rVV10 gap: 3.335 eV
r²SCAN+rVV10 direct gap: 3.374 eV
gap in the hybrid: 4.782 eV
mean inverse hole mass: 0.91 per electron mass
mean inverse electron mass: 0.65 per electron mass

Polymorph S17, which is taken as one ordered structure:
volume: 12.68 Å³/atom
r²SCAN+rVV10 gap: 3.127 eV
r²SCAN+rVV10 direct gap: 3.338 eV
gap in the hybrid: 4.502 eV
mean inverse hole mass: 0.98 per electron mass
mean inverse electron mass: 0.33 per electron mass

Polymorph S132, which is taken as one ordered structure:
volume: 12.44 Å³/atom
r²SCAN+rVV10 gap: 2.878 eV
r²SCAN+rVV10 direct gap: 2.974 eV
gap in the hybrid: 4.359 eV
mean inverse hole mass: 1.28 per electron mass
mean inverse electron mass: 1.09 per electron mass

Polymorph S109, which is taken as one ordered structure:
volume: 13.45 Å³/atom
r²SCAN+rVV10 gap: 3.383 eV
r²SCAN+rVV10 direct gap: 3.383 eV
gap in the hybrid: 4.723 eV
mean inverse hole mass: 0.42 per electron mass
mean inverse electron mass: 0.62 per electron mass

Polymorph S144, which is taken as one ordered structure:
volume: 13.98 Å³/atom
r²SCAN+rVV10 gap: 3.603 eV
r²SCAN+rVV10 direct gap: 3.603 eV
gap in the hybrid: 5.254 eV
mean inverse hole mass: 0.88 per electron mass
mean inverse electron mass: 0.89 per electron mass

Polymorph S230, which is taken as one ordered structure:
volume: 13.76 Å³/atom
r²SCAN+rVV10 gap: 2.355 eV
r²SCAN+rVV10 direct gap: 2.364 eV
gap in the hybrid: 3.361 eV
mean inverse hole mass: 1.86 per electron mass
mean inverse electron mass: 2.60 per electron mass

Polymorph S962, which is taken as one ordered structure:
volume: 15.43 Å³/atom
r²SCAN+rVV10 gap: 3.804 eV
r²SCAN+rVV10 direct gap: 4.473 eV
gap in the hybrid: 5.166 eV
mean inverse hole mass: 0.75 per electron mass
mean inverse electron mass: 1.29 per electron mass

Polymorph S1192, which is taken as one ordered structure:
volume: 14.96 Å³/atom
r²SCAN+rVV10 gap: 3.753 eV
r²SCAN+rVV10 direct gap: 4.186 eV
gap in the hybrid: 5.111 eV
mean inverse hole mass: 1.01 per electron mass
mean inverse electron mass: 0.98 per electron mass

Polymorph S992, which is taken as one ordered structure:
volume: 15.75 Å³/atom
r²SCAN+rVV10 gap: 4.009 eV
r²SCAN+rVV10 direct gap: 4.473 eV
gap in the hybrid: 5.382 eV
mean inverse hole mass: 0.79 per electron mass
mean inverse electron mass: 1.34 per electron mass

Polymorph S1352, which is taken as one ordered structure:
volume: 15.47 Å³/atom
r²SCAN+rVV10 gap: 4.174 eV
r²SCAN+rVV10 direct gap: 4.289 eV
gap in the hybrid: 5.551 eV
mean inverse hole mass: 0.59 per electron mass
mean inverse electron mass: 1.09 per electron mass

Polymorph S1182, which is taken as one ordered structure:
volume: 16.18 Å³/atom
r²SCAN+rVV10 gap: 4.290 eV
r²SCAN+rVV10 direct gap: 4.390 eV
gap in the hybrid: 5.709 eV
mean inverse hole mass: 0.27 per electron mass
mean inverse electron mass: 1.34 per electron mass

The average r²SCAN+rVV10 gap of polymorph F1 at 300 K, as each ordering's share times its value:
F1-1: 0.9573 × 3.046 = 2.9163
F1-2: 0.0359 × 3.392 = 0.1219
F1-4: 0.0067 × 2.913 = 0.0196
The sum is 3.0578 over shares of 1.0000, which gives 3.058 eV.

The average r²SCAN+rVV10 gap of polymorph F1 at 900 K, as each ordering's share times its value:
F1-1: 0.6046 × 3.046 = 1.8419
F1-2: 0.2024 × 3.392 = 0.6865
F1-4: 0.1930 × 2.913 = 0.5622
The sum is 3.0906 over shares of 1.0000, which gives 3.091 eV.

The average r²SCAN+rVV10 gap of polymorph F2 at 300 K, as each ordering's share times its value:
F2-1: 0.9739 × 3.399 = 3.3104
F2-4: 0.0260 × 3.439 = 0.0895
The sum is 3.3999 over shares of 0.9999, which gives 3.400 eV.

The average r²SCAN+rVV10 gap of polymorph F2 at 900 K, as each ordering's share times its value:
F2-1: 0.6025 × 3.399 = 2.0480
F2-4: 0.3657 × 3.439 = 1.2576
F2-5: 0.0318 × 3.474 = 0.1104
The sum is 3.4160 over shares of 1.0000, which gives 3.416 eV.

The average r²SCAN+rVV10 gap of polymorph F3 at 300 K, as each ordering's share times its value:
F3-3: 0.7837 × 3.354 = 2.6288
F3-4: 0.2067 × 3.412 = 0.7053
F3-1: 0.0097 × 3.524 = 0.0341
The sum is 3.3682 over shares of 1.0001, which gives 3.368 eV.

The average r²SCAN+rVV10 gap of polymorph F3 at 900 K, as each ordering's share times its value:
F3-3: 0.5596 × 3.354 = 1.8771
F3-4: 0.3589 × 3.412 = 1.2246
F3-1: 0.0815 × 3.524 = 0.2873
The sum is 3.3889 over shares of 1.0000, which gives 3.389 eV.

The mean density of states of polymorph F1 at 300 K, per eV and atom, every 0.2 eV from -8 eV, with each ordering's valence top or Fermi level at 0:
0.69 0.38 0.10 0.04 0.07 0.03 0.11 0.13 0.15 0.17 0.18 0.20 0.30 0.80 0.90 1.05 0.48 0.12 0.08 0.22 0.19 0.11 0.26 0.26 0.20 0.21 0.29 0.23 0.24 0.24 0.11 0.24 0.27 0.29 0.31 0.19 0.22 0.27 0.18 0.07 0.02 0.00 0.00 0.00 0.00 0.00 0.00 0.00 0.00 0.00 0.00 0.00 0.00 0.00 0.00 0.04 0.11 0.14 0.21 0.21 0.14 0.18 0.30 0.30 0.25 0.28 0.23 0.24 0.34 0.36 0.39 0.37 0.36 0.34 0.36 0.38 0.33 0.30 0.31 0.34 0.36 0.34 0.42 0.36 0.33 0.34 0.34 0.35 0.32 0.35 0.33 0.32 0.31

The mean density of states of polymorph F1 at 900 K, per eV and atom, every 0.2 eV from -8 eV, with each ordering's valence top or Fermi level at 0:
0.61 0.38 0.16 0.06 0.06 0.04 0.09 0.15 0.16 0.16 0.19 0.20 0.34 0.71 0.93 0.95 0.58 0.14 0.09 0.17 0.21 0.12 0.23 0.28 0.22 0.21 0.27 0.23 0.24 0.24 0.14 0.24 0.27 0.27 0.32 0.19 0.20 0.25 0.21 0.08 0.02 0.00 0.00 0.00 0.00 0.00 0.00 0.00 0.00 0.00 0.00 0.00 0.00 0.00 0.01 0.04 0.10 0.13 0.21 0.21 0.17 0.18 0.27 0.28 0.24 0.26 0.25 0.24 0.34 0.36 0.39 0.37 0.35 0.35 0.35 0.37 0.34 0.31 0.32 0.34 0.35 0.34 0.40 0.35 0.35 0.35 0.33 0.34 0.33 0.33 0.33 0.33 0.30

The mean density of states of polymorph F2 at 300 K, per eV and atom, every 0.2 eV from -8 eV, with each ordering's valence top or Fermi level at 0:
0.53 0.57 0.29 0.17 0.04 0.06 0.05 0.12 0.22 0.13 0.17 0.14 0.24 0.38 1.03 0.63 1.08 0.36 0.11 0.08 0.21 0.19 0.12 0.27 0.26 0.19 0.23 0.27 0.25 0.26 0.26 0.16 0.23 0.24 0.31 0.25 0.20 0.23 0.26 0.19 0.03 0.00 0.00 0.00 0.00 0.00 0.00 0.00 0.00 0.00 0.00 0.00 0.00 0.00 0.00 0.00 0.00 0.06 0.21 0.29 0.21 0.21 0.25 0.26 0.25 0.21 0.18 0.28 0.30 0.34 0.29 0.37 0.33 0.36 0.34 0.35 0.37 0.38 0.38 0.29 0.34 0.39 0.34 0.36 0.39 0.35 0.32 0.35 0.36 0.31 0.34 0.33 0.30 0.34

The mean density of states of polymorph F2 at 900 K, per eV and atom, every 0.2 eV from -8 eV, with each ordering's valence top or Fermi level at 0:
0.51 0.55 0.30 0.16 0.04 0.05 0.05 0.12 0.22 0.13 0.15 0.16 0.24 0.31 0.94 0.90 1.01 0.31 0.10 0.08 0.18 0.22 0.12 0.24 0.27 0.20 0.22 0.26 0.25 0.25 0.27 0.17 0.20 0.24 0.32 0.27 0.24 0.22 0.25 0.20 0.04 0.00 0.00 0.00 0.00 0.00 0.00 0.00 0.00 0.00 0.00 0.00 0.00 0.00 0.00 0.00 0.00 0.07 0.20 0.27 0.20 0.24 0.25 0.25 0.25 0.22 0.18 0.26 0.29 0.32 0.32 0.37 0.35 0.36 0.34 0.35 0.35 0.35 0.36 0.32 0.36 0.38 0.35 0.39 0.39 0.34 0.32 0.36 0.35 0.31 0.34 0.33 0.32 0.35

The mean density of states of polymorph F3 at 300 K, per eV and atom, every 0.2 eV from -8 eV, with each ordering's valence top or Fermi level at 0:
0.52 0.61 0.28 0.07 0.02 0.07 0.03 0.17 0.18 0.30 0.21 0.10 0.09 0.22 0.22 0.56 1.68 0.73 0.16 0.10 0.24 0.14 0.15 0.27 0.24 0.17 0.24 0.29 0.24 0.27 0.19 0.15 0.22 0.25 0.30 0.21 0.25 0.20 0.28 0.25 0.03 0.00 0.00 0.00 0.00 0.00 0.00 0.00 0.00 0.00 0.00 0.00 0.00 0.00 0.00 0.00 0.00 0.06 0.15 0.16 0.24 0.27 0.32 0.26 0.30 0.29 0.24 0.30 0.28 0.31 0.31 0.37 0.34 0.37 0.32 0.35 0.34 0.37 0.32 0.36 0.34 0.38 0.36 0.40 0.31 0.37 0.32 0.30 0.36 0.34 0.33 0.42 0.32

The mean density of states of polymorph F3 at 900 K, per eV and atom, every 0.2 eV from -8 eV, with each ordering's valence top or Fermi level at 0:
0.53 0.54 0.26 0.08 0.02 0.07 0.03 0.16 0.20 0.31 0.19 0.10 0.10 0.21 0.26 0.73 1.56 0.65 0.15 0.09 0.24 0.15 0.15 0.27 0.24 0.18 0.25 0.29 0.25 0.25 0.19 0.15 0.22 0.25 0.31 0.22 0.23 0.22 0.28 0.23 0.03 0.00 0.00 0.00 0.00 0.00 0.00 0.00 0.00 0.00 0.00 0.00 0.00 0.00 0.00 0.00 0.00 0.07 0.17 0.18 0.23 0.27 0.30 0.27 0.28 0.29 0.25 0.30 0.29 0.33 0.33 0.37 0.35 0.36 0.32 0.36 0.35 0.37 0.34 0.36 0.35 0.38 0.35 0.39 0.33 0.37 0.33 0.30 0.35 0.34 0.33 0.40 0.32

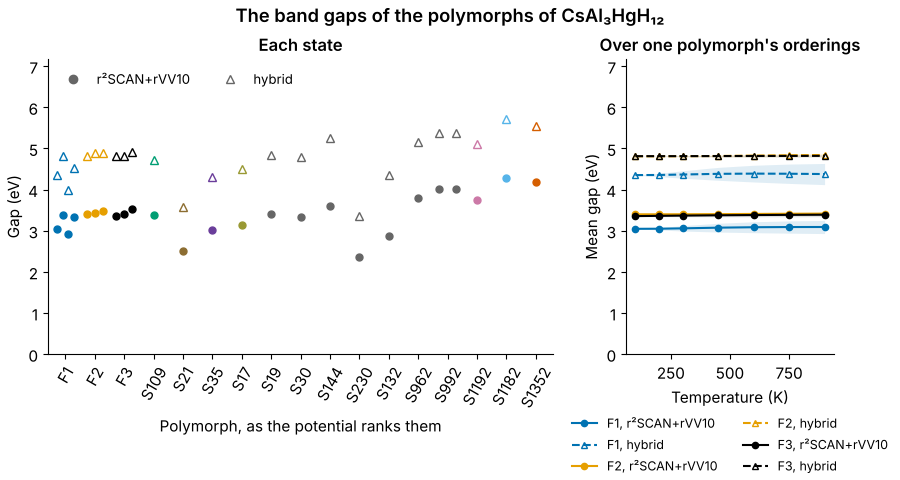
Left, the gaps of each polymorph's states that have DFT, with the hybrid's as triangles; in r²SCAN+rVV10 F1 has 2.91 to 3.39 eV, counting the cell that began quasirandom. Right, each polymorph with shared sites averaged over its own static orderings alone, with their spread shaded. In r²SCAN+rVV10 F1 has 3.06 eV at 300 K and 3.09 at 900 K; F2 has 3.40 eV at 300 K and 3.42 at 900 K; F3 has 3.37 eV at 300 K and 3.39 at 900 K.

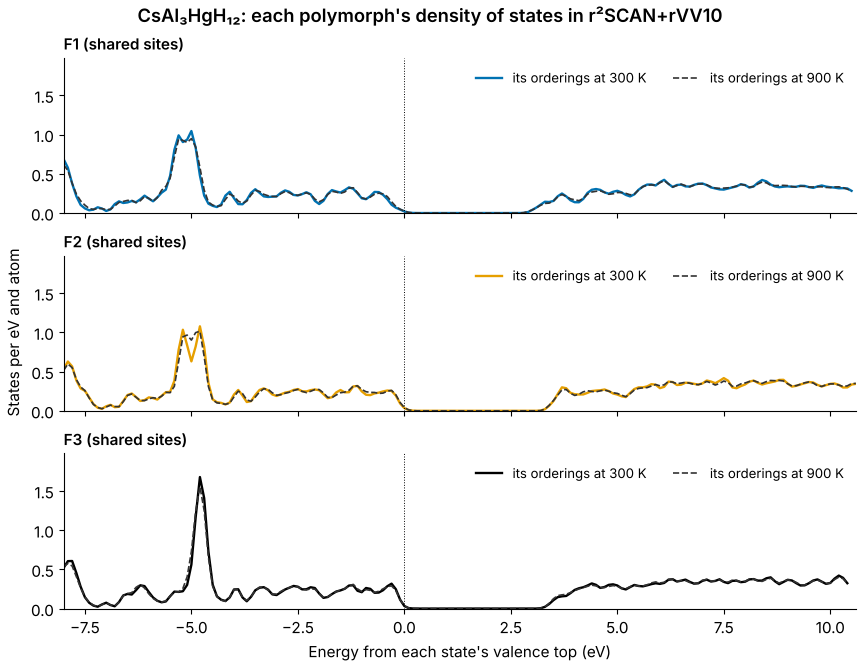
The density of states of F1, F2 and F3, the lowest 3 polymorphs in the potential at 300 K that have DFT. F1, F2 and F3 are each averaged over its own static orderings, as weighted at 300 and 900 K. Each state's valence top is put at 0, and each is smeared by 0.1 eV.
